# The orderings of Na13Li5Cu4Ag2Cl24 on framework F1

The nominal charges in Na13Li5Cu4Ag2Cl24 are Na +1, Li +1, Cu +1, Ag +1 and Cl -1. This lists ways in which its elements can be arranged on one framework, each relaxed, atoms and cell together. These energies come from a learned interatomic potential, not from DFT, and are for static structures at zero pressure.

Framework F1 was taken from state S1. In its cell of 48 atoms, Li, Na, Cu and Ag share sites, which gives 17298277920 arrangements. With the shared sites taken as alike it has space group P1, and 1 symmetry operations map the cell on itself. 4708 distinct ones were relaxed. A lattice cluster expansion proposed most of them, by importance sampling, but every energy is the potential's own. In 4152 the atoms left the framework as they relaxed. Most random orderings don't keep this framework.

The mean cell, in Å and degrees: a 7.773, b 12.152, c 12.276, α 101.8, β 108.4, γ 108.3
Its other atoms, in fractional coordinates:
Cl 0.672 0.624 0.952
Cl 0.661 0.870 0.198
Cl 0.176 0.879 0.201
Cl 0.181 0.642 0.958
Cl 0.834 0.617 0.283
Cl 0.341 0.884 0.540
Cl 0.832 0.872 0.532
Cl 0.329 0.609 0.282
Cl 0.503 0.620 0.618
Cl 0.505 0.884 0.877
Cl 0.024 0.881 0.873
Cl 0.001 0.618 0.616
Cl 0.644 0.119 0.445
Cl 0.183 0.372 0.683
Cl 0.645 0.362 0.682
Cl 0.184 0.126 0.451
Cl 0.822 0.132 0.767
Cl 0.323 0.359 0.038
Cl 0.861 0.362 0.052
Cl 0.362 0.142 0.780
Cl 0.490 0.108 0.126
Cl 0.484 0.362 0.366
Cl 0.019 0.370 0.370
Cl 0.033 0.132 0.135
The shared sites:
1 0.324 0.864 0.045
2 0.488 0.119 0.597
3 0.331 0.118 0.278
4 0.334 0.367 0.530
5 0.178 0.373 0.223
6 0.998 0.615 0.112
7 0.839 0.622 0.788
8 0.494 0.867 0.364
9 0.841 0.878 0.035
10 0.173 0.624 0.453
11 0.493 0.613 0.109
12 0.679 0.881 0.711
13 0.000 0.871 0.364
14 0.340 0.624 0.790
15 0.665 0.616 0.450
16 0.835 0.119 0.284
17 0.834 0.367 0.531
18 0.661 0.360 0.198
19 0.284 0.315 0.844
20 0.422 0.055 0.925
21 0.997 0.180 0.965
22 0.732 0.334 0.858
23 0.158 0.868 0.696
24 0.992 0.119 0.606

Each line gives the elements on the shared sites in that order, the space group before relaxing if it isn't P1, the number of arrangements that symmetry makes the same as this one, the relaxed volume in Å³/atom, and the energy in meV per atom above the lowest state of Na13Li5Cu4Ag2Cl24 that the search found. These are the 100 lowest of the 4708, in no order.

Na Li Li Li Li Na Na Na Na Na Na Na Li Na Na Na Na Na Cu Cu Cu Cu Ag Ag, ×1, 20.47, +1.3
Li Li Li Na Li Na Na Li Na Na Na Na Na Na Na Na Na Na Cu Cu Cu Cu Ag Ag, ×1, 20.52, +1.1
Na Li Li Li Li Na Na Na Na Na Li Na Na Na Na Na Na Na Cu Cu Cu Cu Ag Ag, ×1, 20.46, +1.9
Li Li Li Li Li Na Na Na Na Na Na Na Na Na Na Ag Na Na Cu Cu Cu Cu Na Ag, ×1, 20.51, +0.9
Li Na Li Li Li Na Na Li Na Na Na Na Na Na Na Na Na Na Cu Cu Cu Cu Ag Ag, ×1, 20.54, +1.5
Li Na Li Na Na Na Na Na Li Na Na Na Na Na Na Li Li Na Cu Cu Cu Cu Ag Ag, ×1, 20.55, +1.0
Li Li Li Li Li Na Na Na Na Na Ag Na Na Na Na Na Na Na Cu Cu Cu Cu Ag Na, ×1, 20.51, +1.3
Li Li Li Li Li Na Na Na Na Na Na Na Ag Na Na Na Na Na Cu Cu Cu Cu Ag Na, ×1, 20.48, +1.3
Li Li Li Na Li Na Na Na Na Na Li Na Na Na Na Na Na Na Cu Cu Cu Cu Ag Ag, ×1, 20.51, +1.3
Li Li Li Li Li Na Na Na Na Na Na Na Na Na Na Na Na Na Cu Cu Cu Cu Ag Ag, ×1, 20.49, 0.0
Li Li Na Li Li Na Na Na Na Na Na Na Na Na Na Li Na Na Cu Cu Cu Cu Ag Ag, ×1, 20.54, +1.1
Li Na Li Li Li Na Na Na Na Na Li Na Na Na Na Na Na Na Cu Cu Cu Cu Ag Ag, ×1, 20.52, +1.4
Na Li Li Li Li Na Na Li Na Na Na Na Na Na Na Na Na Na Cu Cu Cu Cu Ag Ag, ×1, 20.45, +1.4
Li Li Li Na Li Na Na Na Na Na Na Na Li Na Na Na Na Na Cu Cu Cu Cu Ag Ag, ×1, 20.56, +1.3
Li Li Li Li Li Na Na Ag Na Na Na Na Na Na Na Na Na Na Cu Cu Cu Cu Ag Na, ×1, 20.49, +1.3
Li Li Li Na Li Na Na Na Na Na Na Na Na Na Na Na Na Li Cu Cu Cu Cu Ag Ag, ×1, 20.48, +1.0
Na Li Li Li Li Na Na Na Na Li Na Na Na Na Na Na Na Na Cu Cu Cu Cu Ag Ag, ×1, 20.48, +1.7
Li Na Li Li Li Na Na Na Na Na Na Na Na Na Na Na Na Li Cu Cu Cu Cu Ag Ag, ×1, 20.54, +1.8
Li Li Li Na Li Na Na Na Li Na Na Na Na Na Na Na Na Na Cu Cu Cu Cu Ag Ag, ×1, 20.53, +1.2
Li Li Li Li Li Na Ag Na Na Na Na Na Na Na Na Na Na Na Cu Cu Cu Cu Na Ag, ×1, 20.49, +1.5
Li Li Li Li Li Na Na Na Na Na Na Na Na Na Ag Na Na Na Cu Cu Cu Cu Na Ag, ×1, 20.50, +1.6
Li Na Li Li Li Na Na Na Li Na Na Na Na Na Na Na Na Na Cu Cu Cu Cu Ag Ag, ×1, 20.54, +1.5
Na Li Li Li Li Na Na Na Li Na Na Na Na Na Na Na Na Na Cu Cu Cu Cu Ag Ag, ×1, 20.45, +1.5
Li Na Li Li Li Na Na Na Na Li Na Na Na Na Na Na Na Na Cu Cu Cu Cu Ag Ag, ×1, 20.53, +1.1
Na Li Li Li Li Na Na Na Na Na Na Na Na Na Na Na Na Li Cu Cu Cu Cu Ag Ag, ×1, 20.45, +1.5
Li Li Li Na Li Na Na Na Na Li Na Na Na Na Na Na Na Na Cu Cu Cu Cu Ag Ag, ×1, 20.54, +1.6
Li Na Li Li Li Na Na Na Na Na Na Na Na Li Na Na Na Na Cu Cu Cu Cu Ag Ag, ×1, 20.53, +1.9
Li Li Li Na Li Na Na Na Na Na Na Na Na Li Na Na Na Na Cu Cu Cu Cu Ag Ag, ×1, 20.52, +1.3
Li Ag Li Li Li Na Na Na Na Na Na Na Na Na Na Na Na Na Cu Cu Cu Cu Li Ag, ×1, 20.58, +1.0
Na Li Li Li Li Na Na Na Na Na Na Li Na Na Na Na Na Na Cu Cu Cu Cu Ag Ag, ×1, 20.48, +1.9
Li Li Li Na Li Na Na Na Na Na Na Na Na Na Na Na Li Na Cu Cu Cu Cu Ag Ag, ×1, 20.49, +0.5
Li Li Li Li Li Na Na Na Na Na Na Ag Na Na Na Na Na Na Cu Cu Cu Cu Na Ag, ×1, 20.48, +1.0
Li Li Li Na Li Na Na Na Ag Na Na Na Na Na Na Na Na Li Cu Cu Cu Cu Ag Na, ×1, 20.53, +1.2
Li Li Li Ag Li Na Na Na Na Na Na Na Na Na Na Na Na Na Cu Cu Cu Cu Li Ag, ×1, 20.55, +1.7
Li Li Na Na Li Na Na Na Ag Na Na Na Na Na Na Li Na Li Cu Cu Cu Cu Ag Na, ×1, 20.59, +1.6
Li Na Li Li Li Na Na Na Na Na Na Na Na Na Na Na Li Na Cu Cu Cu Cu Ag Ag, ×1, 20.51, +1.2
Li Li Li Na Li Li Na Na Na Na Na Na Na Na Na Na Na Na Cu Cu Cu Cu Ag Ag, ×1, 20.55, +1.4
Li Na Na Na Li Na Na Na Na Na Na Na Na Na Li Li Na Li Cu Cu Cu Cu Ag Ag, ×1, 20.51, +1.9
Na Li Li Li Li Na Na Na Na Na Na Na Na Na Na Na Li Na Cu Cu Cu Cu Ag Ag, ×1, 20.44, +1.2
Li Na Li Li Li Li Na Na Na Na Na Na Na Na Na Na Na Na Cu Cu Cu Cu Ag Ag, ×1, 20.58, +1.7
Li Li Li Na Na Na Na Na Li Na Na Na Na Na Na Li Na Na Cu Cu Cu Cu Ag Ag, ×1, 20.61, +2.0
Li Li Li Na Li Na Na Na Na Na Na Li Na Na Na Na Na Na Cu Cu Cu Cu Ag Ag, ×1, 20.55, +1.6
Na Li Li Li Li Na Na Na Na Na Na Na Na Li Na Na Na Na Cu Cu Cu Cu Ag Ag, ×1, 20.47, +1.8
Na Li Li Na Ag Na Na Na Li Na Na Na Na Na Na Na Li Li Cu Cu Cu Cu Na Ag, ×1, 20.41, +2.0
Li Li Li Li Li Na Na Na Na Ag Na Na Na Na Na Na Na Na Cu Cu Cu Cu Ag Na, ×1, 20.48, +1.5
Li Li Li Li Li Ag Na Na Na Na Na Na Na Na Na Na Na Na Cu Cu Cu Cu Na Ag, ×1, 20.49, +1.4
Li Li Li Li Li Na Na Na Na Na Na Na Na Na Na Na Na Ag Cu Cu Cu Cu Ag Na, ×1, 20.47, +1.2
Ag Li Li Li Li Na Na Na Na Na Na Na Na Na Na Na Na Na Cu Cu Cu Cu Li Ag, ×1, 20.48, +1.1
Li Li Li Li Na Na Na Na Na Na Na Na Na Na Na Li Na Na Cu Cu Cu Cu Ag Ag, ×1, 20.55, +1.6
Li Li Li Na Li Na Na Na Na Na Na Na Na Na Li Na Na Na Cu Cu Cu Cu Ag Ag, ×1, 20.53, +1.2
Li Li Li Li Li Na Na Na Na Na Na Na Na Na Na Na Ag Na Cu Cu Cu Cu Na Ag, ×1, 20.50, +1.3
Li Li Li Na Li Na Li Na Na Na Na Na Na Na Na Na Na Na Cu Cu Cu Cu Ag Ag, ×1, 20.55, +1.5
Na Li Li Li Li Na Na Na Na Na Na Ag Na Na Na Na Na Li Cu Cu Cu Cu Na Ag, ×1, 20.43, +2.0
Li Na Li Li Li Na Li Na Na Na Na Na Na Na Na Na Na Na Cu Cu Cu Cu Ag Ag, ×1, 20.55, +1.1
Na Li Li Na Li Na Na Na Na Na Na Na Na Na Na Na Li Li Cu Cu Cu Cu Ag Ag, ×1, 20.41, +1.9
Li Na Li Li Li Na Na Na Na Na Na Na Na Na Li Na Na Na Cu Cu Cu Cu Ag Ag, ×1, 20.55, +1.3
Li Li Li Li Li Na Na Na Na Na Na Na Na Ag Na Na Na Na Cu Cu Cu Cu Na Ag, ×1, 20.49, +1.4
Li Li Li Li Li Na Na Na Ag Na Na Na Na Na Na Na Na Na Cu Cu Cu Cu Ag Na, ×1, 20.47, +0.8
Na Li Li Li Li Na Li Na Na Na Na Na Na Na Na Na Na Na Cu Cu Cu Cu Ag Ag, ×1, 20.48, +1.5
Na Li Li Li Li Na Na Na Na Na Na Na Na Na Li Na Na Na Cu Cu Cu Cu Ag Ag, ×1, 20.45, +1.5
Na Li Li Na Na Na Na Na Li Na Na Na Na Na Na Li Na Li Cu Cu Cu Cu Ag Ag, ×1, 20.51, +1.6
Na Na Na Li Li Na Na Na Ag Na Na Ag Na Na Na Li Li Na Cu Cu Cu Cu Na Li, ×1, 20.55, +1.4
Li Li Li Li Li Ag Na Na Na Na Na Na Na Na Na Na Na Na Cu Cu Cu Cu Ag Na, ×1, 20.48, +1.5
Li Li Li Li Li Na Na Na Na Ag Na Na Na Na Na Na Na Na Cu Cu Cu Cu Na Ag, ×1, 20.49, +1.8
Li Li Li Na Na Na Na Na Li Na Na Na Na Na Na Na Li Na Cu Cu Cu Cu Ag Ag, ×1, 20.51, +1.4
Li Li Na Li Li Na Na Li Na Na Na Na Na Na Na Na Na Na Cu Cu Cu Cu Ag Ag, ×1, 20.53, +1.9
Na Li Na Na Na Na Na Na Ag Na Na Na Na Na Li Li Li Li Cu Cu Cu Cu Ag Na, ×1, 20.58, +1.5
Na Li Li Li Li Na Na Na Na Na Na Na Na Na Na Li Na Na Cu Cu Cu Cu Ag Ag, ×1, 20.46, +1.2
Li Li Na Li Li Na Na Na Na Na Li Na Na Na Na Na Na Na Cu Cu Cu Cu Ag Ag, ×1, 20.53, +2.0
Li Li Li Na Li Na Na Na Na Na Na Na Na Na Na Li Na Na Cu Cu Cu Cu Ag Ag, ×1, 20.52, +0.8
Li Li Li Li Li Na Na Na Na Na Na Ag Na Na Na Na Na Na Cu Cu Cu Cu Ag Na, ×1, 20.48, +0.7
Li Na Li Li Li Na Na Na Na Na Na Na Na Na Na Li Na Na Cu Cu Cu Cu Ag Ag, ×1, 20.50, +0.1
Li Li Li Li Ag Na Na Na Na Na Na Na Na Na Na Na Na Na Cu Cu Cu Cu Li Ag, ×1, 20.55, +1.9
Li Li Na Li Li Na Na Na Li Na Na Na Na Na Na Na Na Na Cu Cu Cu Cu Ag Ag, ×1, 20.54, +2.0
Li Li Li Li Li Na Na Na Na Na Na Na Na Ag Na Na Na Na Cu Cu Cu Cu Ag Na, ×1, 20.53, +1.0
Li Li Li Li Li Na Na Na Ag Na Na Na Na Na Na Na Na Na Cu Cu Cu Cu Na Ag, ×1, 20.49, +1.4
Li Li Na Li Na Na Na Na Na Na Na Na Na Na Na Li Li Na Cu Cu Cu Cu Ag Ag, ×1, 20.53, +1.8
Li Li Li Li Na Na Na Na Na Na Na Na Na Na Na Na Li Na Cu Cu Cu Cu Ag Ag, ×1, 20.48, +0.6
Li Li Li Li Li Na Na Na Na Na Na Na Na Na Na Na Ag Na Cu Cu Cu Cu Ag Na, ×1, 20.48, +1.3
Li Li Ag Li Li Na Na Na Na Na Na Na Na Na Na Na Na Na Cu Cu Cu Cu Ag Li, ×1, 20.51, +1.7
Li Li Li Li Li Na Na Na Na Na Na Na Na Na Na Na Na Ag Cu Cu Cu Cu Na Ag, ×1, 20.49, +1.1
Li Li Na Li Li Na Na Na Na Na Na Na Na Na Na Na Li Na Cu Cu Cu Cu Ag Ag, ×1, 20.52, +1.4
Li Li Li Li Li Na Na Na Na Na Na Na Ag Na Na Na Na Na Cu Cu Cu Cu Na Ag, ×1, 20.50, +1.3
Li Li Li Li Li Na Na Na Na Na Ag Na Na Na Na Na Na Na Cu Cu Cu Cu Na Ag, ×1, 20.49, +1.8
Li Li Na Li Li Na Na Na Na Na Na Na Na Li Na Na Na Na Cu Cu Cu Cu Ag Ag, ×1, 20.52, +1.6
Li Li Li Li Na Na Na Na Li Na Na Na Na Na Na Na Na Na Cu Cu Cu Cu Ag Ag, ×1, 20.56, +1.2
Li Li Li Li Na Na Na Na Na Na Na Na Na Na Na Na Na Li Cu Cu Cu Cu Ag Ag, ×1, 20.59, +1.9
Ag Li Li Li Li Na Na Na Na Na Na Na Na Na Na Na Na Na Cu Cu Cu Cu Ag Li, ×1, 20.48, +1.4
Li Li Li Na Na Na Na Na Na Na Na Ag Ag Na Na Na Li Li Cu Cu Cu Cu Na Na, ×1, 20.59, +2.0
Li Li Na Li Li Li Na Na Na Na Na Na Na Na Na Na Na Na Cu Cu Cu Cu Ag Ag, ×1, 20.55, +1.5
Li Li Li Li Li Na Na Na Na Na Na Na Na Na Na Ag Na Na Cu Cu Cu Cu Ag Na, ×1, 20.49, +1.2
Li Li Li Li Na Na Na Na Na Na Li Na Na Na Na Na Na Na Cu Cu Cu Cu Ag Ag, ×1, 20.59, +2.0
Li Li Na Li Li Na Li Na Na Na Na Na Na Na Na Na Na Na Cu Cu Cu Cu Ag Ag, ×1, 20.58, +1.8
Li Li Na Li Li Na Na Na Na Na Na Na Na Na Li Na Na Na Cu Cu Cu Cu Ag Ag, ×1, 20.52, +1.2
Li Li Li Na Na Na Na Na Na Na Na Na Na Li Na Na Li Na Cu Cu Cu Cu Ag Ag, ×1, 20.48, +1.7
Li Li Li Li Li Na Ag Na Na Na Na Na Na Na Na Na Na Na Cu Cu Cu Cu Ag Na, ×1, 20.48, +1.2
Li Li Li Li Li Na Na Na Na Na Na Na Na Na Ag Na Na Na Cu Cu Cu Cu Ag Na, ×1, 20.49, +1.6
Li Ag Li Li Li Na Na Na Na Na Na Na Na Na Na Na Na Na Cu Cu Cu Cu Ag Li, ×1, 20.55, +1.2
Li Li Li Li Na Na Na Li Na Na Na Na Na Na Na Na Na Na Cu Cu Cu Cu Ag Ag, ×1, 20.52, +1.0
Li Li Li Li Li Na Na Ag Na Na Na Na Na Na Na Na Na Na Cu Cu Cu Cu Na Ag, ×1, 20.50, +1.5

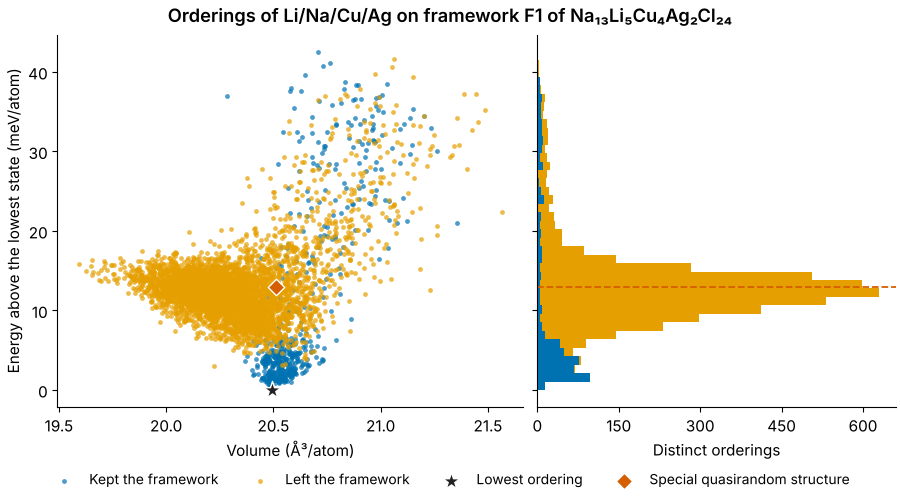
A sample of 4,708 orderings of Li/Na/Cu/Ag in the 48-atom cell of framework F1, weighted towards low energies, lies from 0.0 to +42.6 meV/atom once relaxed. The special quasirandom structure lies at +12.9. In 4,152 the atoms left the framework.
